# Phonon polaritons: Ca3Cr2Ga2O3F18, polymorph F1

The nominal charges in Ca3Cr2Ga2O3F18 are Ca +2, Cr +6, Ga +3, O -2 and F -1.

## Ordering F1-1 (P1)

It stands for 85% of the polymorph at 300 K. Its modes are its own, so what follows isn't averaged with other orderings.

The modes are from r²SCAN+rVV10 with a Hubbard U of 4.25 eV on Cr, and the response to a field from HSE06, in our DFT code. The log of the vibrations tells of the spins and the U.

Light and a polar vibration of the same frequency mix into a phonon polariton. Its wave vector is k = 2πν√ε(ν), where ε(ν) is ε∞ plus each mode's S/(ν₀² − ν²). The strengths S follow from the Born charges and the modes, and are printed in the log of the infrared spectrum.

With ε∞ of 2.133, 2.055 and 2.148 along x, y and z, and without damping, these give the following. A dash marks a negative permittivity, at which no wave travels. Only the diagonal is used, which is approximate in a crystal of this low symmetry.

| cm⁻¹ | ε xx | ε yy | ε zz | k/2π along x, y, z's fields (cm⁻¹) |
| --- | --- | --- | --- | --- |
| 25.4 | 5.61 | 5.41 | 5.10 | 60 59 57 |
| 50.4 | 8.21 | 8.58 | 5.40 | 144 148 117 |
| 75.4 | 5.56 | 5.81 | 5.65 | 178 182 179 |
| 100.4 | 3.79 | 1.07 | 6.12 | 195 104 248 |
| 125.4 | 3.10 | 3.90 | 0.90 | 221 248 119 |
| 150.4 | 8.86 | 5.59 | 7.97 | 448 356 425 |
| 175.4 | 4.48 | 7.50 | 0.58 | 371 480 134 |
| 200.4 | 6.55 | 3.29 | 3.89 | 513 363 395 |
| 225.4 | -3.29 | 5.38 | 3.27 | – 523 408 |
| 250.4 | 8.15 | 4.35 | 5.76 | 715 522 601 |
| 275.4 | 12.08 | 52.24 | 1.59 | 957 1991 347 |
| 300.4 | -2.56 | 4.63 | 4.14 | – 646 611 |
| 325.4 | 59.87 | 0.34 | 16.23 | 2518 190 1311 |
| 350.4 | -0.79 | 4.14 | 0.11 | – 713 116 |
| 375.4 | 8.08 | 1.24 | 3.78 | 1067 417 730 |
| 400.4 | 2.21 | 2.47 | 1.00 | 596 630 400 |
| 425.4 | -17.79 | -14.08 | -20.55 | – – – |
| 450.4 | 5.13 | 3.61 | 2.12 | 1020 856 655 |
| 475.4 | 0.47 | 5.56 | 2.42 | 325 1121 740 |
| 500.4 | 3.53 | 0.18 | 1.63 | 940 211 638 |
| 525.4 | -1.63 | -0.54 | 2.31 | – – 798 |
| 550.4 | 1.10 | -3.02 | -0.63 | 578 – – |
| 575.4 | -1.12 | -6.13 | -1.61 | – – – |
| 600.4 | 0.56 | -0.91 | -2.17 | 450 – – |
| 625.4 | 1.67 | 0.64 | 0.42 | 809 500 403 |
| 650.4 | 3.99 | 0.99 | 2.94 | 1299 648 1114 |
| 675.4 | 9.31 | 1.63 | 0.46 | 2061 862 458 |
| 700.4 | -0.17 | 0.85 | 0.77 | – 647 613 |
| 725.4 | 0.66 | 1.09 | 1.04 | 589 758 740 |
| 750.4 | 0.98 | 1.23 | 1.21 | 743 834 826 |
| 775.4 | 1.17 | 1.34 | 1.33 | 838 897 896 |
| 800.4 | 1.30 | 1.42 | 1.43 | 911 953 958 |
| 825.4 | 1.39 | 1.49 | 1.51 | 974 1006 1015 |
| 850.4 | 1.47 | 1.54 | 1.58 | 1031 1056 1068 |
| 875.4 | 1.53 | 1.59 | 1.64 | 1084 1105 1121 |
| 900.4 | 1.59 | 1.64 | 1.70 | 1134 1153 1173 |
| 925.4 | 1.63 | 1.69 | 1.76 | 1183 1201 1226 |
| 950.4 | 1.68 | 1.74 | 1.84 | 1232 1255 1289 |
| 975.4 | 1.75 | 1.90 | 2.08 | 1290 1343 1406 |
| 1000.4 | 1.63 | 1.40 | 1.24 | 1279 1182 1112 |
| 1025.4 | 1.72 | 1.65 | 1.64 | 1346 1317 1315 |
| 1050.4 | 1.76 | 1.71 | 1.73 | 1393 1372 1381 |
| 1075.4 | 1.78 | 1.74 | 1.77 | 1436 1418 1432 |
| 1100.4 | 1.80 | 1.76 | 1.80 | 1478 1461 1478 |
| 1125.4 | 1.82 | 1.78 | 1.83 | 1520 1502 1522 |
| 1150.4 | 1.84 | 1.80 | 1.85 | 1561 1543 1565 |
| 1175.4 | 1.86 | 1.81 | 1.87 | 1601 1583 1606 |
| 1200.4 | 1.87 | 1.83 | 1.88 | 1642 1622 1647 |
| 1225.4 | 1.88 | 1.84 | 1.90 | 1682 1661 1688 |
| 1250.4 | 1.89 | 1.85 | 1.91 | 1721 1700 1728 |
| 1275.4 | 1.91 | 1.86 | 1.92 | 1761 1739 1768 |
| 1300.4 | 1.92 | 1.87 | 1.93 | 1800 1777 1808 |
| 1325.4 | 1.93 | 1.88 | 1.94 | 1839 1815 1847 |
| 1350.4 | 1.93 | 1.88 | 1.95 | 1878 1853 1886 |
| 1375.4 | 1.94 | 1.89 | 1.96 | 1917 1891 1925 |
| 1400.4 | 1.95 | 1.90 | 1.97 | 1956 1929 1964 |
| 1425.4 | 1.96 | 1.90 | 1.98 | 1994 1967 2003 |
| 1450.4 | 1.96 | 1.91 | 1.98 | 2033 2004 2042 |
| 1475.4 | 1.97 | 1.92 | 1.99 | 2071 2042 2080 |
| 1500.4 | 1.98 | 1.92 | 1.99 | 2109 2079 2119 |
| 1525.4 | 1.98 | 1.93 | 2.00 | 2148 2117 2157 |
| 1550.4 | 1.99 | 1.93 | 2.01 | 2186 2154 2196 |
| 1575.4 | 1.99 | 1.93 | 2.01 | 2224 2191 2234 |
| 1600.4 | 2.00 | 1.94 | 2.02 | 2262 2228 2273 |
| 1625.4 | 2.00 | 1.94 | 2.02 | 2299 2265 2309 |
| 1650.4 | 2.01 | 1.95 | 2.02 | 2337 2302 2348 |
| 1675.4 | 2.01 | 1.95 | 2.03 | 2375 2339 2386 |
| 1700.4 | 2.01 | 1.95 | 2.03 | 2413 2376 2424 |
| 1725.4 | 2.02 | 1.96 | 2.04 | 2451 2413 2462 |
| 1750.4 | 2.02 | 1.96 | 2.04 | 2489 2450 2499 |
| 1775.4 | 2.02 | 1.96 | 2.04 | 2526 2487 2537 |
| 1800.4 | 2.03 | 1.96 | 2.05 | 2564 2524 2575 |
| 1825.4 | 2.03 | 1.97 | 2.05 | 2601 2560 2613 |
| 1850.4 | 2.03 | 1.97 | 2.05 | 2639 2597 2650 |
| 1875.4 | 2.04 | 1.97 | 2.05 | 2676 2634 2688 |
| 1900.4 | 2.04 | 1.97 | 2.06 | 2714 2671 2725 |
| 1925.4 | 2.04 | 1.98 | 2.06 | 2751 2707 2763 |
| 1950.4 | 2.04 | 1.98 | 2.06 | 2789 2744 2800 |
| 1975.4 | 2.05 | 1.98 | 2.06 | 2826 2780 2838 |
| 2000.4 | 2.05 | 1.98 | 2.07 | 2863 2817 2875 |

Where some of the whole tensor's principal values are negative and others positive the crystal is hyperbolic, and guides light on cones. These are the ranges over which the number of negative values stays the same, leaving out those narrower than 3 cm⁻¹:

| From (cm⁻¹) | To (cm⁻¹) | Signs |
| --- | --- | --- |
| 94 | 97 | one principal value negative |
| 167 | 171 | one principal value negative |
| 189 | 192 | one principal value negative |
| 193 | 200 | one principal value negative |
| 209 | 212 | two negative |
| 212 | 217 | one principal value negative |
| 222 | 228 | one principal value negative |
| 239 | 242 | one principal value negative |
| 276 | 280 | one principal value negative |
| 281 | 286 | one principal value negative |
| 289 | 299 | one principal value negative |
| 301 | 307 | one principal value negative |
| 308 | 312 | one principal value negative |
| 313 | 320 | one principal value negative |
| 321 | 325 | one principal value negative |
| 326 | 333 | one principal value negative |
| 333 | 336 | one principal value negative |
| 337 | 340 | one principal value negative |
| 350 | 354 | one principal value negative |
| 354 | 358 | two negative |
| 364 | 369 | one principal value negative |
| 370 | 375 | one principal value negative |
| 377 | 380 | one principal value negative |
| 384 | 387 | one principal value negative |
| 388 | 393 | two negative |
| 393 | 401 | one principal value negative |
| 402 | 409 | one principal value negative |
| 425 | 435 | one principal value negative |
| 461 | 466 | one principal value negative |
| 467 | 475 | one principal value negative |
| 488 | 493 | two negative |
| 497 | 500 | one principal value negative |
| 505 | 519 | one principal value negative |
| 520 | 531 | two negative |
| 532 | 536 | one principal value negative |
| 547 | 558 | one principal value negative |
| 560 | 580 | one principal value negative |
| 581 | 585 | two negative |
| 586 | 590 | one principal value negative |
| 593 | 612 | two negative |
| 612 | 623 | one principal value negative |
| 639 | 643 | one principal value negative |
| 656 | 678 | one principal value negative |
| 681 | 705 | one principal value negative |
| 991 | 996 | one principal value negative |

A flat face binds a surface polariton near where ε rises through −1, and a small sphere resonates where it rises through −2. Taking each axis as if it were isotropic, and leaving out crossings that lie within 1 cm⁻¹ of a mode with strength along that axis:

| Axis | ε = −1 (cm⁻¹) | ε = −2 (cm⁻¹) |
| --- | --- | --- |
| x | 94, 132, 168, 226, 230, 238, 254, 293, 301, 309, 339, 350, 358, 380, 391, 427, 464, 473, 490, 496, 512, 528, 576, 583, 592, 659, 692 | 132, 168, 226, 230, 253, 293, 301, 309, 338, 357, 380, 390, 426, 463, 472, 490, 496, 511, 524, 575, 582, 591, 658, 688 |
| y | 95, 100, 190, 195, 230, 239, 273, 284, 292, 304, 310, 317, 322, 356, 366, 426, 498, 525, 552, 560, 583, 600, 641, 657, 680, 992 | 95, 190, 195, 213, 230, 239, 273, 283, 291, 304, 309, 316, 322, 356, 365, 426, 497, 524, 551, 560, 579, 595, 640, 657, 679 |
| z | 159, 168, 175, 188, 210, 240, 274, 281, 291, 309, 315, 329, 350, 358, 372, 397, 404, 428, 468, 488, 496, 521, 550, 565, 576, 582, 607, 663, 993 | 168, 175, 188, 191, 239, 274, 281, 291, 309, 314, 329, 350, 358, 371, 394, 403, 427, 468, 495, 521, 550, 564, 575, 582, 601, 660, 992 |

With a break of under 0.5 cm⁻¹ taken as none, the widest band in which ε is under −1 is 678.4–692.1 cm⁻¹ along x, 571.6–583.1 cm⁻¹ along y and 590.0–606.6 cm⁻¹ along z. Such a band can end within 1 cm⁻¹ of a mode, and so at a crossing that the table leaves out.

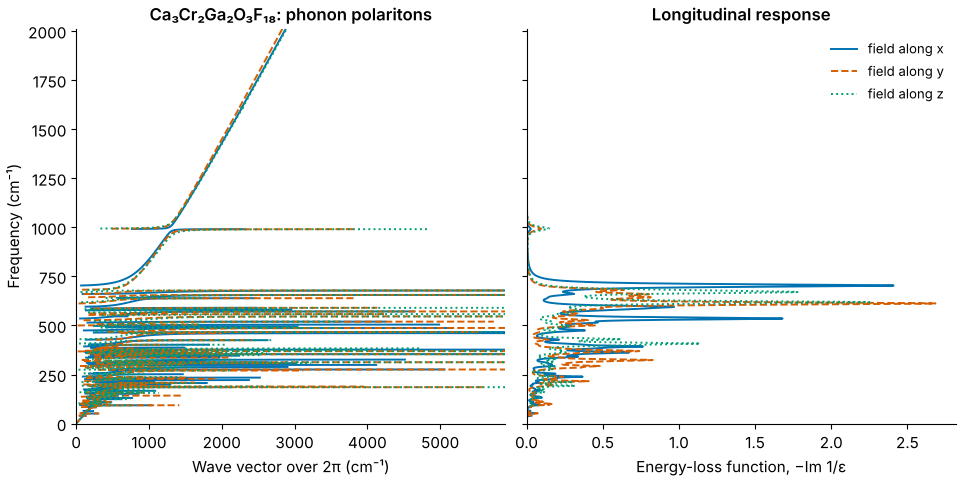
Left: the dispersion of light in ordering F1-1 (P1), without damping, for a field along each Cartesian axis. No wave travels where a curve is missing. Right: the energy-loss function with the assumed widths, which peaks at the longitudinal frequencies.

The widest ranges over which it is hyperbolic without a break, on a grid with steps of 0.34 cm⁻¹, are 547–623, 656–705 and 505–536 cm⁻¹.
